# Inelastic neutron scattering: Sr2HSN, polymorph S1

The nominal charges in Sr2HSN are Sr +2, H +1, S -2 and N -3.

The phonons here are calculated in the learned interatomic potential that was used for the structure search.

A neutron that creates a phonon loses that phonon's energy, so the scattering at each momentum transfer Q maps the spectrum. For one mode of angular frequency ω and eigenvector e, the strength is |Σ b·exp(−Q·U·Q/2)·(Q·e)/√m|²·(n + 1)·ħ/(2ω). Σ runs over the primitive cell's N atoms, b is the natural element's coherent scattering length in pymatgen's table, U the atom's mean square displacement, m its mass and n the mode's occupation. The dynamical matrix is taken at Q with the atoms' positions in its phases, so e already holds the phase factor through which the atoms interfere. S(Q, E) is the sum of the strengths in an energy bin, averaged over the directions of Q, and divided by N and by the bin's width. Modes under 0.1 THz are left out.

## Polymorph S1

The phonons are the learned potential's, from a supercell of 280 atoms. In each of 40 shells of Q, 0.25 1/Å thick, 100 vectors were drawn at random. The table gives S(Q, E) in thousandths of fm² per meV and atom, averaged over ranges of Q in 1/Å. Empty rows are skipped. Below the optical modes the scattering comes from few of the vectors, and is the least sure. Warming fills the low modes, but its thermal factor also weakens every one-phonon line, so the warm spectrum can lie under the cold one at high energies.

| Energy (meV) | 20 K, Q 0 to 2 | 20 K, Q 2 to 4 | 20 K, Q 4 to 6 | 20 K, Q 6 to 8 | 20 K, Q 8 to 10 | 300 K, Q 2 to 10 |
| --- | --- | --- | --- | --- | --- | --- |
| 0.0 to 2.6 | 0.1 | 6.8 | 15.3 | 11.6 | 55.0 | 155.8 |
| 2.6 to 5.2 | 0.3 | 11.5 | 19.0 | 30.9 | 61.3 | 134.9 |
| 5.2 to 7.8 | 0.9 | 19.0 | 39.9 | 70.9 | 108.4 | 180.2 |
| 7.8 to 10.4 | 3.1 | 33.3 | 90.2 | 159.2 | 193.9 | 279.0 |
| 10.4 to 13.0 | 5.4 | 47.6 | 120.3 | 188.5 | 320.7 | 325.5 |
| 13.0 to 15.6 | 4.3 | 31.8 | 80.1 | 139.4 | 220.9 | 194.0 |
| 15.6 to 18.2 | 3.0 | 18.6 | 47.2 | 91.5 | 132.8 | 105.6 |
| 18.2 to 20.7 | 2.8 | 17.5 | 44.1 | 77.3 | 118.8 | 85.9 |
| 20.7 to 23.3 | 1.0 | 6.4 | 14.6 | 24.1 | 40.9 | 26.9 |
| 23.3 to 25.9 | 2.1 | 12.0 | 29.3 | 49.9 | 78.1 | 48.8 |
| 25.9 to 28.5 | 2.3 | 15.0 | 36.9 | 63.2 | 93.9 | 57.7 |
| 28.5 to 31.1 | 2.4 | 18.7 | 50.8 | 87.7 | 114.8 | 72.8 |
| 31.1 to 33.7 | 6.7 | 54.8 | 142.6 | 242.5 | 371.0 | 204.1 |
| 33.7 to 36.3 | 2.7 | 21.1 | 58.7 | 101.0 | 129.1 | 76.3 |
| 36.3 to 38.9 | 5.5 | 54.5 | 151.8 | 217.7 | 327.8 | 176.8 |
| 38.9 to 41.5 | 1.0 | 17.1 | 42.4 | 59.6 | 87.1 | 47.7 |
| 41.5 to 44.1 | 2.4 | 24.7 | 67.2 | 88.4 | 132.1 | 69.2 |
| 44.1 to 46.7 | 2.4 | 27.0 | 62.2 | 82.3 | 144.5 | 68.0 |
| 46.7 to 49.3 | 1.1 | 15.2 | 25.3 | 34.5 | 54.9 | 27.7 |
| 49.3 to 51.9 | 0.5 | 4.3 | 10.5 | 11.4 | 17.6 | 9.3 |
| 67.4 to 70.0 | 0.5 | 5.3 | 6.3 | 6.8 | 5.6 | 4.4 |
| 70.0 to 72.6 | 6.6 | 32.3 | 47.4 | 59.2 | 46.6 | 32.6 |
| 72.6 to 75.2 | 8.7 | 39.7 | 72.2 | 73.4 | 70.2 | 44.9 |
| 75.2 to 77.8 | 3.7 | 19.4 | 34.1 | 42.5 | 32.2 | 22.8 |
| 77.8 to 80.4 | 8.8 | 49.3 | 86.7 | 90.2 | 76.8 | 54.5 |
| 404.5 to 407.1 | 2.4 | 10.9 | 24.9 | 47.1 | 39.4 | 21.0 |

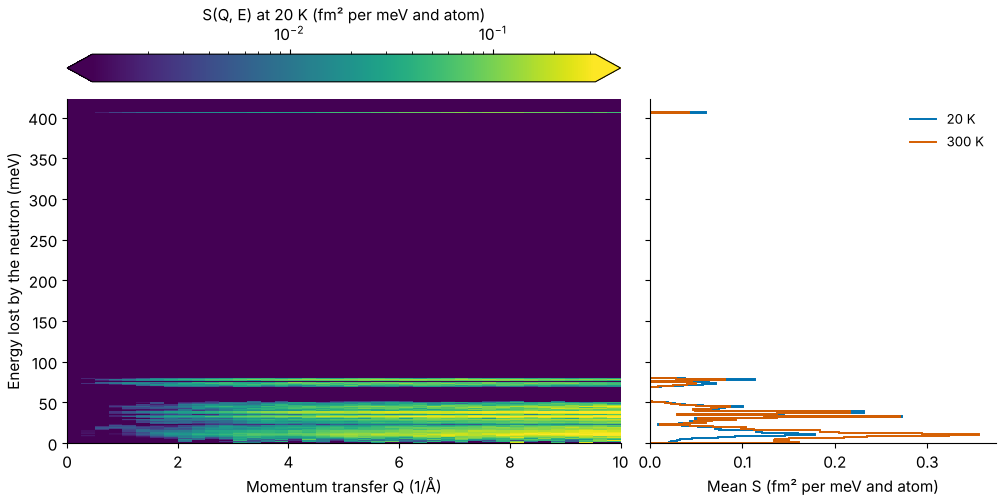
The coherent one-phonon scattering by a powder of S1 at 20 K (left, on a logarithmic scale), and its mean over Q from 2 to 10 1/Å at two temperatures (right). The speckle comes from sampling 100 vectors in each shell of Q.

These are the peaks of the mean spectrum at 20 K. A peak is a bin, 1.30 meV wide, that stands over three combined standard errors above the dip between it and any higher one. The search starts after the first bin that lies wholly above 0.1 THz, and at most the ten highest are listed.

| Energy (meV) | THz | S (fm² per meV and atom) | Standard error of S over ten batches of directions |
| --- | --- | --- | --- |
| 11.0 | 2.66 | 0.1781 | ±0.0027 |
| 25.3 | 6.11 | 0.0531 | ±0.0013 |
| 29.2 | 7.05 | 0.0869 | ±0.0016 |
| 33.1 | 7.99 | 0.2728 | ±0.0060 |
| 38.3 | 9.25 | 0.2314 | ±0.0041 |
| 44.7 | 10.82 | 0.1002 | ±0.0033 |
| 73.3 | 17.71 | 0.0713 | ±0.0022 |
| 78.4 | 18.97 | 0.1132 | ±0.0013 |
| 406.5 | 98.29 | 0.0611 | ±0.0012 |

## Limits

As a test, six supercells were drawn from the harmonic phonons' own distribution of displacements, with zero-point motion. This is the rms force that the harmonic constants miss in them, as a share of the whole, at the first of 100, 300 and 600 K where it passes 40%. A large share need not shift an element's mean frequency much.

| T (K) | All atoms of S1 | H | N | S | Sr |
| --- | --- | --- | --- | --- | --- |
| 100 | 52% | 53% | 53% | 13% | 24% |

The bars cover the sampling alone. Incoherent scattering, absorption, scattering by several phonons and the modes' widths are left out, as is which Q and E an instrument can reach. In S1 52% of the rms force at 100 K isn't harmonic, so its values at that temperature and above are rough. No separate long-range electric term is added to the phonons, so the splitting of longitudinal from transverse optical modes is missing at Γ and rough near it. Ordinary hydrogen scatters mostly incoherently, so a measured spectrum would follow its own motion instead.
